# Photoelasticity: CaCu5P4O16, polymorph F2

The nominal charges in CaCu5P4O16 are Ca +2, Cu +2, P +5 and O -2.

## Ordering F2-1 (P-1)

It stands for 53% of the polymorph at 300 K. Its modes are its own, so what follows isn't averaged with other orderings.

The modes are from r²SCAN+rVV10 with a Hubbard U of 2.56 eV on Cu, and the response to a field from HSE06, in our DFT code. The log of the vibrations tells of the spins and the U.

A strain changes the refractive indices. The photoelastic tensor p is the slope of the inverse of ε∞ against the strain.

The relaxed cell was strained in each of the six ways, in both senses, with the atoms held at their fractional places. The stress in GPa, positive in tension, and the forces in eV/Å are from r²SCAN+rVV10 with a Hubbard U of 2.56 eV on Cu on a mesh of 8×7×2 k-points. ε∞ is from HSE06 on a mesh of 4×3×1. Shears are engineering strains, and tensors are listed as xx, yy, zz, yz, xz and xy. Our DFT code returned:

```
strain xx +1%
stress 3.7931 0.9513 0.9538 0.2301 0.3808 0.0209
ε∞ 3.280105 3.171236 3.095786 0.052646 0.140874 0.135625
O1 0.50868 -0.03582 0.07171
O2 -0.03461 -0.03101 0.07194
O3 0.01455 -0.02361 -0.04938
O4 -0.06108 -0.00384 -0.00060
O5 -0.50867 0.03582 -0.07172
O6 -0.03404 -0.03116 0.07116
O7 -0.01461 0.02453 0.04902
O8 -0.01454 0.02361 0.04936
O9 0.03403 0.03117 -0.07118
O10 0.01461 -0.02454 -0.04903
O11 -0.50663 0.03389 -0.07063
O12 0.06110 0.00384 0.00061
O13 -0.05957 -0.00489 0.00193
O14 0.50663 -0.03388 0.07064
O15 0.05957 0.00491 -0.00197
O16 0.03461 0.03101 -0.07194
O17 0.48826 -0.04194 0.05263
O18 -0.04422 -0.03368 0.10028
O19 0.02143 -0.01514 -0.04761
O20 -0.08399 0.01557 -0.04176
O21 -0.48827 0.04194 -0.05264
O22 -0.06242 -0.02554 0.08450
O23 0.01365 0.02727 0.03411
O24 -0.02143 0.01514 0.04762
O25 0.06242 0.02553 -0.08448
O26 -0.01365 -0.02728 -0.03410
O27 -0.50001 0.00247 -0.06605
O28 0.08399 -0.01556 0.04177
O29 -0.06100 -0.00826 0.00553
O30 0.50002 -0.00247 0.06606
O31 0.06099 0.00825 -0.00553
O32 0.04421 0.03369 -0.10030
P1 -0.30481 0.07406 -0.12391
P2 0.30480 -0.07406 0.12390
P3 0.30596 -0.07597 0.12630
P4 -0.30596 0.07596 -0.12631
P5 -0.29783 0.00224 -0.12339
P6 0.29783 -0.00224 0.12339
P7 0.27269 -0.07413 0.12981
P8 -0.27269 0.07413 -0.12980
Ca1 0.03338 0.04539 0.03446
Ca2 -0.03337 -0.04539 -0.03445
Cu1 0.05361 0.04854 0.01860
Cu2 0.00015 -0.00020 0.00007
Cu3 0.05417 0.04886 0.01937
Cu4 -0.05417 -0.04886 -0.01936
Cu5 -0.00015 0.00019 -0.00007
Cu6 -0.05361 -0.04854 -0.01860
Cu7 0.05993 0.05253 0.01505
Cu8 0.03225 -0.01950 -0.00166
Cu9 -0.03225 0.01951 0.00166
Cu10 -0.05993 -0.05253 -0.01505

strain xx -1%
stress -4.1138 -1.0206 -1.0142 -0.2530 -0.4214 -0.0212
ε∞ 3.246421 3.176845 3.101358 0.050388 0.131349 0.133970
O1 -0.56342 0.03968 -0.08200
O2 0.03040 0.03605 -0.07644
O3 -0.02443 0.01989 0.05115
O4 0.06192 0.00514 -0.00026
O5 0.56343 -0.03969 0.08199
O6 0.03035 0.03638 -0.07691
O7 0.02498 -0.02039 -0.05047
O8 0.02444 -0.01988 -0.05115
O9 -0.03035 -0.03637 0.07689
O10 -0.02498 0.02039 0.05047
O11 0.56159 -0.03745 0.08158
O12 -0.06191 -0.00514 0.00028
O13 0.06079 0.00577 -0.00126
O14 -0.56160 0.03746 -0.08157
O15 -0.06078 -0.00576 0.00123
O16 -0.03040 -0.03605 0.07644
O17 -0.54104 0.04664 -0.06383
O18 0.03945 0.03956 -0.10694
O19 -0.03175 0.01044 0.04887
O20 0.08453 -0.01623 0.04284
O21 0.54104 -0.04664 0.06382
O22 0.06153 0.02980 -0.08952
O23 -0.00987 -0.02510 -0.03467
O24 0.03175 -0.01045 -0.04886
O25 -0.06154 -0.02980 0.08953
O26 0.00987 0.02509 0.03466
O27 0.55434 -0.00265 0.07491
O28 -0.08453 0.01623 -0.04284
O29 0.06166 0.00963 -0.00771
O30 -0.55435 0.00265 -0.07491
O31 -0.06166 -0.00964 0.00772
O32 -0.03945 -0.03956 0.10693
P1 0.35590 -0.07755 0.13860
P2 -0.35590 0.07755 -0.13860
P3 -0.35725 0.07956 -0.13900
P4 0.35725 -0.07956 0.13900
P5 0.34857 -0.00015 0.13496
P6 -0.34856 0.00015 -0.13496
P7 -0.32077 0.07905 -0.14666
P8 0.32077 -0.07905 0.14666
Ca1 -0.03775 -0.04873 -0.03340
Ca2 0.03775 0.04873 0.03341
Cu1 -0.06457 -0.05465 -0.01740
Cu2 -0.00017 0.00037 0.00048
Cu3 -0.06518 -0.05526 -0.01925
Cu4 0.06518 0.05526 0.01925
Cu5 0.00017 -0.00037 -0.00048
Cu6 0.06457 0.05464 0.01740
Cu7 -0.07176 -0.06012 -0.01559
Cu8 -0.03532 0.02138 0.00122
Cu9 0.03532 -0.02138 -0.00122
Cu10 0.07176 0.06012 0.01560

strain yy +1%
stress 0.9480 3.5124 1.1593 0.2272 0.3876 0.1699
ε∞ 3.265422 3.187839 3.097182 0.052803 0.138123 0.141029
O1 0.00910 -0.05646 -0.02142
O2 0.05318 -0.04397 -0.00487
O3 -0.09794 -0.41967 -0.19564
O4 -0.06632 0.27614 -0.12246
O5 -0.00910 0.05646 0.02141
O6 0.05338 -0.04337 -0.00493
O7 0.09830 0.42385 0.19591
O8 0.09794 0.41968 0.19563
O9 -0.05339 0.04338 0.00490
O10 -0.09830 -0.42387 -0.19591
O11 -0.00958 0.05555 0.02161
O12 0.06633 -0.27613 0.12247
O13 -0.06764 0.27436 -0.12146
O14 0.00958 -0.05554 -0.02160
O15 0.06765 -0.27436 0.12143
O16 -0.05317 0.04398 0.00487
O17 -0.00263 -0.06120 -0.02678
O18 0.06777 -0.05142 0.00322
O19 -0.09388 -0.40783 -0.19881
O20 -0.14050 0.30833 -0.15590
O21 0.00263 0.06119 0.02677
O22 0.04862 -0.03407 -0.02058
O23 0.03428 0.43405 0.17443
O24 0.09388 0.40782 0.19882
O25 -0.04862 0.03406 0.02060
O26 -0.03428 -0.43406 -0.17443
O27 0.01618 0.01347 0.01389
O28 0.14050 -0.30832 0.15591
O29 -0.06424 0.27562 -0.12187
O30 -0.01618 -0.01348 -0.01389
O31 0.06424 -0.27563 0.12188
O32 -0.06777 0.05144 -0.00322
P1 0.14626 0.07070 0.29284
P2 -0.14627 -0.07070 -0.29282
P3 -0.14651 -0.06709 -0.29224
P4 0.14651 0.06709 0.29225
P5 0.10776 0.00827 0.30490
P6 -0.10776 -0.00827 -0.30494
P7 -0.13315 -0.05619 -0.30037
P8 0.13315 0.05620 0.30037
Ca1 -0.05535 -0.05944 0.02824
Ca2 0.05536 0.05944 -0.02825
Cu1 0.00211 -0.02673 -0.01085
Cu2 -0.00005 0.00033 0.00015
Cu3 0.00417 -0.02340 -0.01091
Cu4 -0.00417 0.02340 0.01091
Cu5 0.00005 -0.00033 -0.00015
Cu6 -0.00211 0.02673 0.01086
Cu7 0.00060 -0.02328 -0.01249
Cu8 0.00095 -0.00484 -0.00045
Cu9 -0.00095 0.00484 0.00046
Cu10 -0.00059 0.02328 0.01249

strain yy -1%
stress -1.0239 -3.7551 -1.2511 -0.2568 -0.4290 -0.1938
ε∞ 3.260631 3.160538 3.100023 0.050199 0.134138 0.128899
O1 -0.00584 0.05838 0.02469
O2 -0.05609 0.04591 0.00715
O3 0.10854 0.44969 0.21192
O4 0.07460 -0.29306 0.13544
O5 0.00584 -0.05839 -0.02470
O6 -0.05583 0.04550 0.00594
O7 -0.10857 -0.45386 -0.21203
O8 -0.10854 -0.44968 -0.21193
O9 0.05582 -0.04549 -0.00596
O10 0.10858 0.45386 0.21203
O11 0.00654 -0.05736 -0.02410
O12 -0.07459 0.29306 -0.13542
O13 0.07650 -0.29175 0.13610
O14 -0.00655 0.05737 0.02410
O15 -0.07649 0.29176 -0.13612
O16 0.05609 -0.04591 -0.00715
O17 0.00699 0.06308 0.02790
O18 -0.07128 0.05415 -0.00276
O19 0.10369 0.43582 0.21425
O20 0.15281 -0.32067 0.16715
O21 -0.00699 -0.06308 -0.02790
O22 -0.05063 0.03580 0.02278
O23 -0.03671 -0.46418 -0.19044
O24 -0.10369 -0.43583 -0.21424
O25 0.05064 -0.03580 -0.02277
O26 0.03670 0.46417 0.19043
O27 -0.01971 -0.01410 -0.01517
O28 -0.15281 0.32067 -0.16714
O29 0.07230 -0.29287 0.13379
O30 0.01970 0.01411 0.01517
O31 -0.07231 0.29286 -0.13379
O32 0.07128 -0.05415 0.00275
P1 -0.16107 -0.07507 -0.32309
P2 0.16107 0.07507 0.32309
P3 0.16101 0.07068 0.32460
P4 -0.16101 -0.07068 -0.32460
P5 -0.11812 -0.01416 -0.33571
P6 0.11812 0.01416 0.33571
P7 0.14819 0.05878 0.32761
P8 -0.14819 -0.05878 -0.32761
Ca1 0.06254 0.06815 -0.02935
Ca2 -0.06254 -0.06815 0.02935
Cu1 0.00200 0.03322 0.01088
Cu2 0.00012 -0.00020 0.00038
Cu3 -0.00020 0.02934 0.00986
Cu4 0.00020 -0.02934 -0.00986
Cu5 -0.00012 0.00020 -0.00038
Cu6 -0.00200 -0.03322 -0.01088
Cu7 0.00312 0.02838 0.01059
Cu8 0.00053 0.00479 0.00072
Cu9 -0.00053 -0.00479 -0.00072
Cu10 -0.00312 -0.02838 -0.01059

strain zz +1%
stress 0.9477 1.1675 3.3306 -0.0807 -0.2018 0.0043
ε∞ 3.259113 3.171293 3.108940 0.050367 0.136169 0.135825
O1 0.03005 -0.00332 0.02887
O2 -0.16167 0.05364 0.26229
O3 0.00430 -0.11022 -0.12887
O4 -0.01677 0.05578 -0.03223
O5 -0.03004 0.00332 -0.02888
O6 -0.16155 0.05323 0.26198
O7 -0.00524 0.10883 0.12652
O8 -0.00428 0.11023 0.12886
O9 0.16155 -0.05322 -0.26198
O10 0.00524 -0.10884 -0.12651
O11 -0.03005 0.00273 -0.02752
O12 0.01678 -0.05578 0.03225
O13 -0.01595 0.05537 -0.03205
O14 0.03004 -0.00272 0.02753
O15 0.01595 -0.05537 0.03204
O16 0.16167 -0.05364 -0.26228
O17 0.02703 -0.00960 0.02610
O18 -0.17443 0.03502 0.37815
O19 0.00669 -0.11606 -0.13899
O20 -0.06682 0.13829 -0.12862
O21 -0.02705 0.00961 -0.02610
O22 -0.17487 0.00238 0.29841
O23 0.00955 0.10413 0.14215
O24 -0.00670 0.11605 0.13898
O25 0.17490 -0.00238 -0.29839
O26 -0.00956 -0.10414 -0.14217
O27 -0.02113 -0.00641 -0.02173
O28 0.06682 -0.13829 0.12861
O29 -0.01057 0.05651 -0.02897
O30 0.02114 0.00639 0.02172
O31 0.01055 -0.05652 0.02899
O32 0.17443 -0.03503 -0.37817
P1 0.16135 -0.07159 -0.15893
P2 -0.16135 0.07159 0.15892
P3 -0.16201 0.06856 0.16066
P4 0.16200 -0.06856 -0.16067
P5 0.19587 -0.05046 -0.10132
P6 -0.19586 0.05046 0.10133
P7 -0.16882 0.06256 0.18816
P8 0.16882 -0.06255 -0.18815
Ca1 0.00202 -0.02483 0.00095
Ca2 -0.00201 0.02483 -0.00095
Cu1 -0.00974 -0.03760 -0.00578
Cu2 -0.00003 0.00028 0.00018
Cu3 -0.01064 -0.03791 -0.00789
Cu4 0.01064 0.03791 0.00789
Cu5 0.00003 -0.00028 -0.00017
Cu6 0.00972 0.03761 0.00577
Cu7 -0.01167 -0.03229 -0.02231
Cu8 0.00271 0.00692 0.00610
Cu9 -0.00272 -0.00691 -0.00610
Cu10 0.01169 0.03228 0.02230

strain zz -1%
stress -1.0208 -1.2422 -3.5876 0.0985 0.2219 -0.0010
ε∞ 3.266850 3.176974 3.088595 0.052533 0.135945 0.134067
O1 -0.02831 0.00381 -0.02917
O2 0.18093 -0.06167 -0.27351
O3 -0.00373 0.11467 0.13138
O4 0.01246 -0.05654 0.01998
O5 0.02831 -0.00382 0.02917
O6 0.18132 -0.06103 -0.27432
O7 0.00517 -0.11263 -0.12860
O8 0.00374 -0.11465 -0.13139
O9 -0.18132 0.06104 0.27431
O10 -0.00517 0.11262 0.12860
O11 0.02860 -0.00309 0.02858
O12 -0.01246 0.05654 -0.01995
O13 0.01201 -0.05652 0.02135
O14 -0.02861 0.00310 -0.02858
O15 -0.01200 0.05654 -0.02137
O16 -0.18093 0.06167 0.27352
O17 -0.02462 0.01070 -0.02863
O18 0.19498 -0.03991 -0.40290
O19 -0.00608 0.12036 0.14103
O20 0.06850 -0.14692 0.12725
O21 0.02462 -0.01071 0.02862
O22 0.19639 -0.00639 -0.31165
O23 -0.00897 -0.10917 -0.14492
O24 0.00608 -0.12036 -0.14102
O25 -0.19639 0.00638 0.31166
O26 0.00897 0.10915 0.14491
O27 0.01931 0.00610 0.02200
O28 -0.06850 0.14693 -0.12725
O29 0.00593 -0.05722 0.01521
O30 -0.01931 -0.00611 -0.02200
O31 -0.00594 0.05722 -0.01520
O32 -0.19498 0.03992 0.40289
P1 -0.17735 0.07600 0.17858
P2 0.17735 -0.07600 -0.17858
P3 0.17788 -0.07275 -0.17817
P4 -0.17788 0.07275 0.17817
P5 -0.21467 0.05410 0.11687
P6 0.21468 -0.05410 -0.11687
P7 0.18812 -0.06543 -0.21401
P8 -0.18812 0.06543 0.21401
Ca1 -0.00406 0.03100 0.00369
Ca2 0.00406 -0.03100 -0.00370
Cu1 0.01233 0.03940 0.00864
Cu2 0.00008 -0.00012 0.00036
Cu3 0.01326 0.03935 0.00997
Cu4 -0.01326 -0.03935 -0.00997
Cu5 -0.00008 0.00013 -0.00036
Cu6 -0.01233 -0.03940 -0.00864
Cu7 0.01395 0.03211 0.02373
Cu8 -0.00276 -0.00742 -0.00634
Cu9 0.00276 0.00742 0.00634
Cu10 -0.01395 -0.03211 -0.02373

strain yz +2%
stress 0.4474 0.3865 -0.2461 2.6670 0.0843 0.6958
ε∞ 3.275688 3.181111 3.104311 0.070688 0.140985 0.139162
O1 0.00327 -0.01797 -0.04445
O2 -0.03014 0.06344 0.09663
O3 -0.15120 -0.41221 -0.30935
O4 0.10466 -0.31302 0.25068
O5 -0.00328 0.01797 0.04444
O6 -0.03105 0.06486 0.09545
O7 0.14916 0.41217 0.30694
O8 0.15120 0.41222 0.30933
O9 0.03106 -0.06485 -0.09547
O10 -0.14916 -0.41218 -0.30695
O11 -0.00330 0.01743 0.04364
O12 -0.10466 0.31302 -0.25065
O13 0.10484 -0.31158 0.25013
O14 0.00329 -0.01741 -0.04363
O15 -0.10484 0.31160 -0.25014
O16 0.03016 -0.06344 -0.09662
O17 -0.01281 -0.01820 -0.06368
O18 -0.01287 0.08900 0.05282
O19 -0.15296 -0.41692 -0.32580
O20 0.18227 -0.38581 0.37466
O21 0.01282 0.01820 0.06367
O22 -0.00990 0.04555 -0.01107
O23 0.07261 0.37951 0.29428
O24 0.15297 0.41693 0.32580
O25 0.00990 -0.04556 0.01108
O26 -0.07261 -0.37952 -0.29428
O27 0.01035 -0.00366 0.00750
O28 -0.18227 0.38582 -0.37465
O29 0.09557 -0.30941 0.25573
O30 -0.01034 0.00366 -0.00750
O31 -0.09558 0.30939 -0.25573
O32 0.01288 -0.08900 -0.05283
P1 0.03854 0.58773 -0.07809
P2 -0.03854 -0.58773 0.07809
P3 -0.04193 -0.58930 0.07448
P4 0.04193 0.58930 -0.07447
P5 -0.12405 0.60181 -0.07938
P6 0.12404 -0.60181 0.07936
P7 -0.05861 -0.57410 0.05737
P8 0.05861 0.57408 -0.05736
Ca1 -0.04719 0.07766 -0.05270
Ca2 0.04720 -0.07765 0.05270
Cu1 -0.01638 0.02912 -0.04619
Cu2 0.00001 -0.00019 0.00046
Cu3 -0.01507 0.03015 -0.04579
Cu4 0.01506 -0.03016 0.04579
Cu5 -0.00001 0.00019 -0.00046
Cu6 0.01638 -0.02913 0.04618
Cu7 -0.01777 0.02225 -0.02711
Cu8 0.00079 0.01200 0.00749
Cu9 -0.00079 -0.01200 -0.00750
Cu10 0.01774 -0.02225 0.02712

strain yz -2%
stress -0.5182 -0.5807 0.1106 -2.6966 -0.1254 -0.7120
ε∞ 3.251111 3.168444 3.094481 0.031972 0.131455 0.130494
O1 0.00003 0.02246 0.04693
O2 0.03250 -0.06586 -0.09932
O3 0.16366 0.44948 0.33318
O4 -0.09133 0.28573 -0.22851
O5 -0.00003 -0.02247 -0.04694
O6 0.03393 -0.06717 -0.09952
O7 -0.16099 -0.44882 -0.33024
O8 -0.16366 -0.44947 -0.33319
O9 -0.03394 0.06719 0.09950
O10 0.16099 0.44882 0.33024
O11 0.00021 -0.02182 -0.04535
O12 0.09134 -0.28573 0.22854
O13 -0.09115 0.28408 -0.22671
O14 -0.00022 0.02183 0.04535
O15 0.09116 -0.28407 0.22668
O16 -0.03250 0.06586 0.09932
O17 0.01819 0.02387 0.06422
O18 0.01465 -0.08871 -0.05896
O19 0.16578 0.45463 0.35084
O20 -0.16336 0.35423 -0.35056
O21 -0.01819 -0.02387 -0.06423
O22 0.01214 -0.04686 0.00962
O23 -0.07873 -0.42151 -0.32034
O24 -0.16578 -0.45464 -0.35083
O25 -0.01214 0.04685 -0.00961
O26 0.07873 0.42150 0.32033
O27 -0.01690 0.00158 -0.00996
O28 0.16336 -0.35422 0.35056
O29 -0.08381 0.28193 -0.23501
O30 0.01689 -0.00158 0.00996
O31 0.08380 -0.28194 0.23502
O32 -0.01465 0.08872 0.05895
P1 -0.06440 -0.58966 0.04335
P2 0.06439 0.58966 -0.04335
P3 0.06762 0.59138 -0.03739
P4 -0.06763 -0.59138 0.03739
P5 0.10032 -0.60690 0.03260
P6 -0.10031 0.60690 -0.03260
P7 0.08396 0.57854 -0.02301
P8 -0.08396 -0.57853 0.02301
Ca1 0.04957 -0.08101 0.05487
Ca2 -0.04956 0.08101 -0.05487
Cu1 0.01695 -0.02879 0.04398
Cu2 0.00006 0.00035 0.00010
Cu3 0.01569 -0.03005 0.04250
Cu4 -0.01569 0.03005 -0.04250
Cu5 -0.00006 -0.00035 -0.00010
Cu6 -0.01695 0.02879 -0.04398
Cu7 0.01814 -0.02355 0.02466
Cu8 -0.00035 -0.01258 -0.00838
Cu9 0.00035 0.01258 0.00838
Cu10 -0.01814 0.02355 -0.02466

strain xz +2%
stress 0.7486 0.7869 -0.4770 0.0963 2.2395 0.4219
ε∞ 3.279285 3.179193 3.102486 0.057886 0.155916 0.136527
O1 0.16668 0.00077 0.13387
O2 0.27657 -0.05917 -0.43215
O3 -0.15293 -0.16326 -0.06038
O4 -0.06020 0.04656 -0.03647
O5 -0.16668 -0.00078 -0.13388
O6 0.27664 -0.06048 -0.43242
O7 0.15127 0.16201 0.05806
O8 0.15293 0.16327 0.06038
O9 -0.27665 0.06049 0.43239
O10 -0.15127 -0.16202 -0.05806
O11 -0.16478 -0.00055 -0.13324
O12 0.06021 -0.04655 0.03649
O13 -0.05818 0.04668 -0.03505
O14 0.16478 0.00057 0.13325
O15 0.05818 -0.04667 0.03502
O16 -0.27657 0.05917 0.43215
O17 0.13195 -0.00862 0.11879
O18 0.32269 -0.04884 -0.44242
O19 -0.15465 -0.16649 -0.06045
O20 -0.13849 0.14346 -0.17374
O21 -0.13195 0.00861 -0.11879
O22 0.30016 -0.03966 -0.46980
O23 0.11469 0.09149 0.04040
O24 0.15466 0.16648 0.06046
O25 -0.30016 0.03966 0.46981
O26 -0.11469 -0.09150 -0.04041
O27 -0.15862 0.00375 -0.12743
O28 0.13849 -0.14345 0.17374
O29 -0.05145 0.04507 -0.03068
O30 0.15862 -0.00376 0.12742
O31 0.05144 -0.04508 0.03068
O32 -0.32269 0.04885 0.44241
P1 -0.29717 0.12145 0.37528
P2 0.29717 -0.12145 -0.37528
P3 0.29901 -0.12360 -0.37455
P4 -0.29901 0.12360 0.37455
P5 -0.27172 -0.04623 0.44086
P6 0.27172 0.04623 -0.44086
P7 0.29620 -0.12903 -0.40253
P8 -0.29620 0.12904 0.40253
Ca1 0.02786 -0.03975 -0.01356
Ca2 -0.02786 0.03975 0.01357
Cu1 -0.02567 -0.03115 -0.04408
Cu2 -0.00060 0.00005 0.00026
Cu3 -0.02546 -0.03057 -0.04596
Cu4 0.02546 0.03057 0.04596
Cu5 0.00060 -0.00005 -0.00026
Cu6 0.02567 0.03115 0.04408
Cu7 -0.02714 -0.03523 -0.04864
Cu8 0.00849 0.00226 0.01003
Cu9 -0.00849 -0.00226 -0.01003
Cu10 0.02714 0.03523 0.04864

strain xz -2%
stress -0.8529 -0.8449 0.3717 -0.1132 -2.2022 -0.4248
ε∞ 3.248553 3.169731 3.096065 0.045265 0.116194 0.133356
O1 -0.17753 0.00335 -0.13127
O2 -0.25917 0.05270 0.40319
O3 0.15435 0.16760 0.06136
O4 0.06277 -0.04993 0.03394
O5 0.17753 -0.00336 0.13126
O6 -0.25878 0.05418 0.40222
O7 -0.15216 -0.16564 -0.05867
O8 -0.15434 -0.16759 -0.06138
O9 0.25877 -0.05416 -0.40224
O10 0.15216 0.16563 0.05867
O11 0.17566 -0.00346 0.13128
O12 -0.06276 0.04993 -0.03392
O13 0.06087 -0.05042 0.03393
O14 -0.17567 0.00347 -0.13127
O15 -0.06086 0.05043 -0.03395
O16 0.25918 -0.05270 -0.40318
O17 -0.14158 0.01372 -0.11832
O18 -0.30504 0.04465 0.40986
O19 0.15586 0.17029 0.06078
O20 0.14275 -0.15169 0.17651
O21 0.14158 -0.01373 0.11831
O22 -0.27885 0.03676 0.43632
O23 -0.11661 -0.09447 -0.04018
O24 -0.15586 -0.17030 -0.06077
O25 0.27885 -0.03677 -0.43632
O26 0.11661 0.09445 0.04017
O27 0.16711 -0.00693 0.12362
O28 -0.14276 0.15170 -0.17651
O29 0.05342 -0.04800 0.02629
O30 -0.16712 0.00693 -0.12363
O31 -0.05342 0.04800 -0.02628
O32 0.30504 -0.04464 -0.40987
P1 0.28722 -0.11746 -0.34557
P2 -0.28722 0.11747 0.34557
P3 -0.28943 0.11989 0.34705
P4 0.28943 -0.11989 -0.34705
P5 0.25763 0.05711 -0.40664
P6 -0.25763 -0.05711 0.40664
P7 -0.28540 0.12748 0.36867
P8 0.28540 -0.12747 -0.36867
Ca1 -0.02742 0.03991 0.01555
Ca2 0.02742 -0.03991 -0.01554
Cu1 0.02490 0.03197 0.04809
Cu2 0.00066 0.00011 0.00032
Cu3 0.02464 0.03108 0.04885
Cu4 -0.02464 -0.03108 -0.04885
Cu5 -0.00066 -0.00011 -0.00032
Cu6 -0.02490 -0.03197 -0.04809
Cu7 0.02598 0.03471 0.05051
Cu8 -0.00851 -0.00306 -0.01067
Cu9 0.00851 0.00306 0.01067
Cu10 -0.02598 -0.03471 -0.05051

strain xy +2%
stress -0.0258 0.3031 -0.0214 0.6937 0.4059 2.1495
ε∞ 3.272333 3.179335 3.098992 0.055056 0.134712 0.151006
O1 -0.06021 0.12308 -0.01543
O2 -0.03946 0.01337 -0.07599
O3 -0.12308 -0.23128 -0.16311
O4 0.07984 -0.19230 0.07989
O5 0.06021 -0.12309 0.01542
O6 -0.03942 0.01310 -0.07760
O7 0.12442 0.23292 0.16163
O8 0.12308 0.23129 0.16310
O9 0.03942 -0.01309 0.07758
O10 -0.12442 -0.23293 -0.16164
O11 0.05671 -0.12350 0.01569
O12 -0.07983 0.19230 -0.07986
O13 0.07831 -0.19452 0.08078
O14 -0.05671 0.12351 -0.01568
O15 -0.07831 0.19453 -0.08080
O16 0.03946 -0.01336 0.07599
O17 -0.07997 0.10068 -0.03317
O18 -0.03831 0.03800 -0.06351
O19 -0.11085 -0.21734 -0.16312
O20 0.13553 -0.33754 0.14301
O21 0.07997 -0.10068 0.03316
O22 -0.04529 0.01079 -0.04733
O23 0.12371 0.09957 0.10341
O24 0.11085 0.21733 0.16312
O25 0.04529 -0.01079 0.04734
O26 -0.12371 -0.09958 -0.10342
O27 -0.05197 -0.10039 -0.00467
O28 -0.13553 0.33754 -0.14301
O29 0.07325 -0.18465 0.07344
O30 0.05197 0.10038 0.00467
O31 -0.07326 0.18463 -0.07344
O32 0.03831 -0.03799 0.06350
P1 0.04803 0.36954 0.17817
P2 -0.04803 -0.36954 -0.17817
P3 -0.05227 -0.36869 -0.17985
P4 0.05227 0.36869 0.17985
P5 -0.08628 0.24083 -0.01431
P6 0.08628 -0.24083 0.01431
P7 -0.06203 -0.33981 -0.19239
P8 0.06203 0.33981 0.19239
Ca1 0.07890 -0.10945 -0.04623
Ca2 -0.07889 0.10945 0.04624
Cu1 0.03576 0.01403 -0.03950
Cu2 -0.00023 -0.00029 0.00008
Cu3 0.03698 0.01563 -0.03888
Cu4 -0.03698 -0.01563 0.03888
Cu5 0.00023 0.00028 -0.00008
Cu6 -0.03576 -0.01404 0.03950
Cu7 0.04290 0.01061 -0.03974
Cu8 -0.03735 0.01468 -0.00669
Cu9 0.03735 -0.01468 0.00669
Cu10 -0.04290 -0.01061 0.03974

strain xy -2%
stress -0.1089 -0.4235 -0.0329 -0.7138 -0.4408 -2.1496
ε∞ 3.254775 3.169615 3.099311 0.047930 0.137576 0.118672
O1 0.06364 -0.12090 0.01460
O2 0.02438 -0.00010 0.07752
O3 0.11710 0.23905 0.17464
O4 -0.07337 0.19870 -0.07213
O5 -0.06364 0.12089 -0.01461
O6 0.02486 0.00040 0.07783
O7 -0.11828 -0.24029 -0.17284
O8 -0.11709 -0.23904 -0.17465
O9 -0.02487 -0.00039 -0.07785
O10 0.11829 0.24028 0.17284
O11 -0.05990 0.12140 -0.01407
O12 0.07337 -0.19870 0.07215
O13 -0.07120 0.20089 -0.07138
O14 0.05989 -0.12139 0.01408
O15 0.07121 -0.20088 0.07135
O16 -0.02438 0.00010 -0.07752
O17 0.08427 -0.09740 0.03095
O18 0.02335 -0.02525 0.06381
O19 0.10382 0.22315 0.17360
O20 -0.12920 0.33495 -0.13188
O21 -0.08427 0.09739 -0.03095
O22 0.03407 -0.00023 0.05085
O23 -0.12525 -0.09967 -0.10723
O24 -0.10383 -0.22316 -0.17359
O25 -0.03407 0.00022 -0.05085
O26 0.12524 0.09966 0.10722
O27 0.04725 0.09753 0.00613
O28 0.12920 -0.33494 0.13188
O29 -0.06665 0.19245 -0.06744
O30 -0.04725 -0.09753 -0.00613
O31 0.06665 -0.19245 0.06745
O32 -0.02336 0.02526 -0.06382
P1 -0.05119 -0.37744 -0.18761
P2 0.05119 0.37744 0.18761
P3 0.05528 0.37654 0.19155
P4 -0.05528 -0.37654 -0.19156
P5 0.08244 -0.23231 0.00023
P6 -0.08244 0.23231 -0.00023
P7 0.06506 0.34853 0.19848
P8 -0.06506 -0.34853 -0.19848
Ca1 -0.07583 0.11256 0.04523
Ca2 0.07583 -0.11255 -0.04522
Cu1 -0.04089 -0.01162 0.04082
Cu2 0.00028 0.00037 0.00049
Cu3 -0.04200 -0.01378 0.03918
Cu4 0.04200 0.01378 -0.03918
Cu5 -0.00028 -0.00037 -0.00049
Cu6 0.04089 0.01162 -0.04082
Cu7 -0.04889 -0.00944 0.03912
Cu8 0.03633 -0.01525 0.00562
Cu9 -0.03633 0.01525 -0.00562
Cu10 0.04889 0.00943 -0.03912
```

For the strain xx, ε∞ xx has the slope (3.280105 − 3.246421)/0.02 = 1.6842. The slope of the inverse is −ε∞⁻¹ (slope) ε∞⁻¹. Here and for the indices, ε∞ is the unstrained one of the permittivity's run, from a mesh of 4×3×1, whose xx, yy, zz, yz, xz and xy are 3.2626, 3.1737, 3.0983, 0.0515, 0.1360, 0.1348. With the light's pairs xx, yy, zz, yz, xz and xy as rows and the strains as columns, and averaged over the symmetry, p with the atoms held is:

```
-0.155  -0.016   0.037  -0.055  -0.064  -0.036
 0.029  -0.131   0.029  -0.027  -0.022  -0.017
 0.033   0.017  -0.107  -0.021  -0.007   0.001
-0.010  -0.008   0.013  -0.096  -0.027  -0.015
-0.041  -0.018   0.001  -0.016  -0.094   0.011
-0.001  -0.052  -0.012  -0.013  -0.001  -0.075
```

The strain's forces shift the atoms by the inverse of the force constants times those forces, and the Raman tensors turn the shifts into a further change of ε∞, 4π/V times their product. That adds:

```
 0.145   0.175   0.090   0.053   0.025   0.002
 0.108   0.188   0.087   0.043   0.026  -0.009
 0.129   0.154   0.216  -0.011  -0.002  -0.031
 0.019   0.008  -0.029   0.041   0.011   0.009
-0.030  -0.027  -0.036  -0.016   0.017  -0.002
-0.080  -0.064  -0.082  -0.006   0.003   0.018
```

So the whole tensor is:

```
-0.010   0.158   0.128  -0.002  -0.039  -0.034
 0.136   0.058   0.116   0.016   0.004  -0.026
 0.162   0.171   0.110  -0.032  -0.010  -0.031
 0.008  -0.001  -0.016  -0.056  -0.016  -0.006
-0.072  -0.045  -0.035  -0.032  -0.077   0.009
-0.081  -0.115  -0.094  -0.019   0.002  -0.057
```

The strain xx was repeated from a mesh of 5×4×1, which returned these values of ε∞ for its two senses:

```
3.283905 3.175578 3.096087 0.052587 0.141102 0.135212
3.250249 3.181114 3.101658 0.050330 0.131591 0.133654
```

Its largest entry is p₃₂ = 0.171. The tests of the frequencies move the ions' part by up to 0.0007, and an error of 0% in every Raman tensor, half of the largest change that the finer mesh made in a tensor's square, by up to 0.0006. That repeat moves its column by up to 0.0005. In quadrature, and rounded up, that is ±0.002. The cutoff and the size of the strains weren't tested.

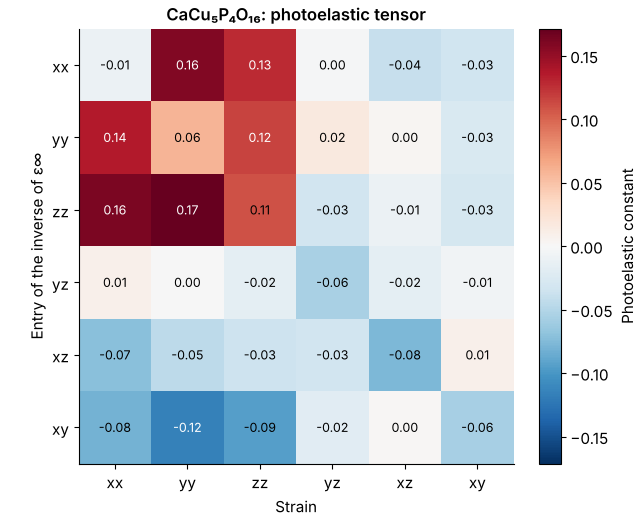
The photoelastic constants of ordering F2-1 (P-1), with the atoms free: the change of each entry of the inverse of ε∞ for each strain.

The same stresses and forces give the elastic constants in GPa, with the atoms free:

```
176.5   61.0   65.1   22.8   29.0   18.9
 61.0  116.0   47.0   -1.1    4.3   24.0
 65.1   47.0  165.4  -16.5   13.2   10.6
 22.8   -1.1  -16.5   43.3    9.9    3.7
 29.0    4.3   13.2    9.9   41.9   10.6
 18.9   24.0   10.6    3.7   10.6   65.7
```

Their inverse gives the strains for a pressure of 1 GPa as -0.2811, -0.6473, -0.3677, -0.1091, 0.3176, 0.3323%. Through p, ε∞ then changes by 0.01674, 0.01187 and 0.01946 along x, y and z, and over 2n that is 0.00463, 0.00333 and 0.00553 in the index for each GPa.

Sound bends light in proportion to n⁶p²/ρv³. The density ρ is 4213 kg/m³, and the speed v of a compression along each axis, taken as √(C/ρ) with that axis's own constant, is 6473, 5246 and 6265 m/s. With the light's polarisation as rows and the sound's direction as columns, the figures in 10⁻¹⁵ s³/kg are:

```
0.00  1.43  0.55
0.52  0.17  0.42
0.68  1.43  0.35
```

That leaves out the coupling to shear waves along an axis of low symmetry.

The error bars are numerical, and rounded up. They leave out the functional's own error, which is usually the larger, and all effects of temperature.

```
Our DFT code, r²SCAN+rVV10+U with spin, the stress and forces of a strained cell: 52 atoms (P-1 at rest), 8×7×2 k-points, 500 eV, 37 s (median of 12 runs) on one NVIDIA GB200 GPU
Our DFT code, HSE06 with spin, ε∞ of a strained cell: 52 atoms (P-1 at rest), 4×3×1 k-points, 500 eV, 171 s (median of 13 runs) on one NVIDIA GB200 GPU
Our DFT code, HSE06 with spin, ε∞ of a strained cell, from a finer mesh: 52 atoms (P-1 at rest), 5×4×1 k-points, 500 eV, 4.7 min (median of 2 runs) on one NVIDIA GB200 GPU
```
